# Polymorphs under pressure: Rb3Er2Cl3O12, polymorph S9

DFT here is VASP in r²SCAN+rVV10.

The nominal charges in Rb3Er2Cl3O12 are Rb +1, Er +3, Cl +5 and O -2.

## The polymorphs of Rb3Er2Cl3O12 under pressure

Pressure favours the denser polymorph, since its free energy rises at a rate equal to its volume. All are counted from S9, which has the lowest free energy at 300 K among those calculated in DFT, though it need not have the lowest static energy. To first order, one that lies ΔF above it and differs in volume by ΔV overtakes it at P = −ΔF/ΔV, where one GPa times one Å³ is 6.2415 meV. The static energy ΔE gives a second estimate, without vibrations or the orderings' entropy.

No new runs are needed for this. A static energy is that of the polymorph's lowest state, as it was relaxed for the ranking in r²SCAN+rVV10 without a U and with spins started parallel, with the 4f shell of Er in the core, with no spin–orbit coupling, and a volume is the mean over its states by their shares at 300 K. The free energies are those of the polymorphs' ranking, which adds the learned potential's harmonic vibrations and the orderings' entropy to DFT's energies. A relaxation settles a volume only roughly, so a ΔV within a chosen 0.5%, here 0.101 Å³/atom, is taken to leave the crossing unresolved.

| polymorph | volume (Å³/atom) | ΔV (Å³/atom) | ΔF at 300 K (meV/atom) | static ΔE (meV/atom) | crossing at 300 K (GPa) | static crossing (GPa) |
| --- | --- | --- | --- | --- | --- | --- |
| S9 | 20.146 | 0.000 | 0.00 | 0.00 | — | — |
| S25 | 20.818 | +0.672 | +3.83 | +4.23 | none | none |
| S3 | 20.059 | -0.087 | +5.07 | -0.22 | unresolved | unresolved |
| S2 | 19.960 | -0.186 | +7.90 | +4.64 | above 2.4 | above 2.4 |
| S17 | 20.582 | +0.436 | +8.08 | +8.50 | none | none |
| S7 | 19.544 | -0.602 | +8.82 | +4.71 | 2.35 | 1.25 |
| S18 | 20.444 | +0.298 | +9.05 | +8.97 | none | none |
| S8 | 19.732 | -0.414 | +10.35 | +5.89 | above 2.4 | 2.28 |
| S1 | 19.968 | -0.178 | +11.50 | +5.69 | above 2.4 | above 2.4 |
| S4 | 19.623 | -0.523 | +12.18 | +5.88 | above 2.4 | 1.80 |
| S5 | 19.784 | -0.362 | +12.20 | +6.60 | above 2.4 | above 2.4 |
| S6 | 19.787 | -0.359 | +12.23 | +6.77 | above 2.4 | above 2.4 |
| S138 | 19.886 | -0.260 | +19.15 | +14.61 | above 2.4 | above 2.4 |
| S242 | 20.403 | +0.257 | +24.20 | +19.64 | none | none |

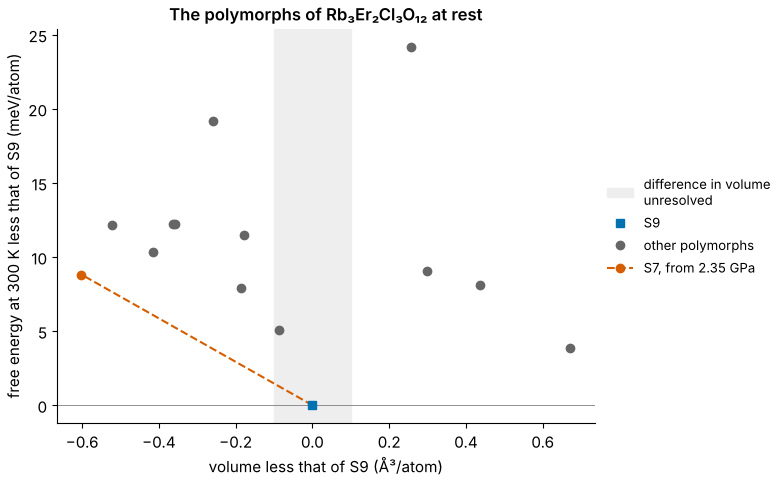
Each polymorph's free energy at 300 K against its static volume, both counted from those of S9. Pressure favours the points to the left. A dashed line leads to each polymorph that takes over, and its steepness is proportional to the pressure at which it does.

First order neglects that two polymorphs may compress differently, so it holds only at a pressure that is small beside the bulk modulus. That of S9, as Reuss's bound from its elastic tensor, is 12.2 GPa, and the order is followed to a fifth of it, 2.4 GPa. At 300 K, S7 takes over from S9 at 8.82/(0.602 × 6.2415) = 2.35 GPa. Moving their difference in volume by 0.101 either way makes that 2.01 to above 2.4 GPa, and each meV per atom of error in their free energies moves it by 0.27 GPa.

warning: A takeover at over about a twelfth of the bulk modulus can be far off in first order, or not happen at all. The less dense polymorph is often the softer, so the difference in volume shrinks under pressure, which no range here covers.

### How far to trust it

The thermal terms are the learned potential's and harmonic, which is poor for a polymorph with soft modes, and nothing here measures their error. The volumes are static ones at rest, so thermal expansion is left out. Only polymorphs that were calculated in DFT are compared, so a denser one that is high at rest would be missed, and so would decomposition into other compounds. The first-order comparison has no U, whose effect on that order wasn't calculated.
